# Growing a film: the amorphous limit and substrates: CsPoF3, polymorph S39

The nominal charges in CsPoF3 are Cs +1, Po +2 and F -1.

Five copies of S1, of 120 atoms each, were melted in the learned potential at 2500 K, which is superheated and no melting point, and held there for 4 ps. Each liquid was relaxed as it stood, and also cooled from 1875 to 500 K at 85.9 K/ps and then relaxed.

To melt it, the crystal was expanded and heated in steps. The slowest element's mean square displacement in each step, as the median of the five, and then in each held liquid over its second half:
```
1200 K  1.39 Å²
1600 K  2.60 Å²
2000 K  3.90 Å²
2500 K  8.00 Å²
in the liquids: 8.3 6.4 11.1 10.6 8.5 Å²
```

Energies in meV/atom at 0 K. Strongest Bragg peak (S1 has 0.80; above 0.5 not counted as a glass). Share of the nominal anions bonded to another one.
```
melt  quench   E - E(S1)  V/V(S1)  Bragg peak  paired anions
   1  at once      +81.8     1.02        0.12           0.00
   2  at once      +75.0     1.00        0.12           0.00  not fully relaxed
   3  at once      +76.4     1.01        0.10           0.00
   4  at once      +93.1     0.99        0.15           0.00
   5  at once      +82.0     1.01        0.11           0.00
   1  cooled       +62.3     1.03        0.16           0.00
   2  cooled       +47.5     1.03        0.14           0.00
   3  cooled       +48.6     1.01        0.15           0.00
   4  cooled       +49.9     1.04        0.17           0.00
   5  cooled       +24.4     0.97        0.12           0.00
at once: 5 glasses, lowest +75.0, mean +81.7, standard deviation 7.1
cooled: 5 glasses, lowest +24.4, mean +46.5, standard deviation 13.7
```

The samples are small and were cooled in picoseconds, so a real amorphous film would lie lower, and the limit is an upper bound. The standard deviation is between melts, and leaves out the error of the potential. Only lattices were compared, with nothing calculated of the interface or of reactions at it. Matches in large cells often arise by chance.

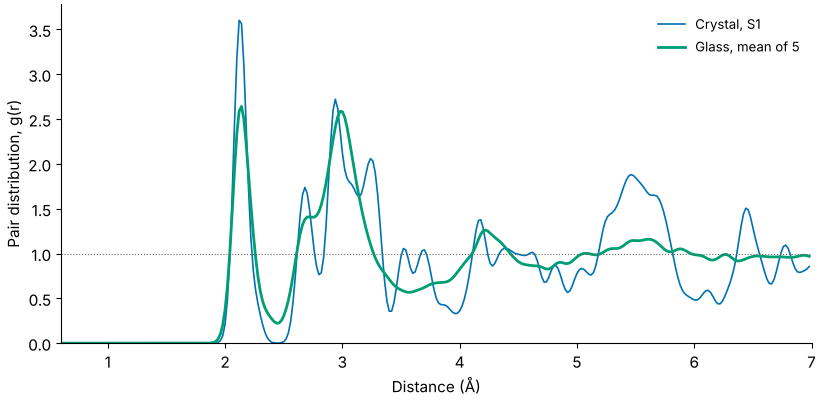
The pair distribution of all atoms in S1 and in the cooled glasses, broadened by 0.05 Å.

Each close polymorph's matches follow. Planes are indexed in the conventional cell on the first line, and a positive strain stretches the film.

```
S39: P1, a b c 7.822 8.687 15.442, angles 98.2 102.9 106.0, from DFT
substrate  face        film plane  cells, film:substrate  area (Å²)  film's strains (%)
CaF2       (0 0 1)     (0 1 0)                       1:8      117.2  +2.24 -2.65
Si         (0 0 1)     (0 1 0)                       1:8      118.1  +2.66 -2.26
GaP        (0 0 1)     (0 1 0)                       1:8      118.3  +2.74 -2.18
Au         (1 1 1)     (0 1 -1)                     1:16      116.6  -1.20 -2.85
substrates that match: 4 of 29
```

```
S7: P1, a b c 6.533 7.069 10.746, angles 77.3 89.2 89.9, from DFT
substrate  face        film plane  cells, film:substrate  area (Å²)  film's strains (%)
Al2O3      (0 1 -1 2)  (1 0 0)                       1:3       72.9  +1.04 -2.60
ZnO        (0 0 0 1)   (0 1 1)                       1:8       72.3  -0.88 -2.77
CaF2       (1 1 1)     (0 1 1)                       1:6       76.1  +1.69 -0.25
Si         (1 1 1)     (0 1 1)                       1:6       76.7  +2.09 +0.15
GaP        (1 1 1)     (0 1 1)                       1:6       76.9  +2.18 +0.24
Cu         (1 1 1)     (0 1 1)                      1:14       76.9  +2.18 +0.24
substrates that match: 9 of 29, the first 6 shown
```

```
S3: P1, a b c 9.437 9.500 11.408, angles 79.3 79.3 85.2, from DFT
substrates that match: 0 of 29
```

```
S2: P1, a b c 9.304 9.424 11.763, angles 79.0 77.5 86.0, from DFT
substrates that match: 0 of 29
```

```
S5: P-1, a b c 9.603 9.693 10.743, angles 82.4 79.1 83.6, from DFT
substrates that match: 0 of 29
```

```
S6: P1, a b c 9.258 9.312 12.283, angles 87.7 69.3 86.6, from DFT
substrate  face        film plane  cells, film:substrate  area (Å²)  film's strains (%)
MgO        (0 0 1)     (1 0 0)                      1:13      113.9  +1.75 -2.02
substrates that match: 1 of 29
```

```
S8: P-1, a b c 9.380 9.422 12.041, angles 67.7 88.6 87.0, from DFT
substrate  face        film plane  cells, film:substrate  area (Å²)  film's strains (%)
MgO        (0 0 1)     (0 0 1)                      1:10       87.6  +2.28 -2.92
Pt         (1 1 1)     (1 0 0)                      1:16      106.9  +2.31 -0.43
substrates that match: 2 of 29
```

```
S4: P1, a b c 9.229 9.352 12.235, angles 74.4 84.7 86.7, from DFT
substrate  face        film plane  cells, film:substrate  area (Å²)  film's strains (%)
MgO        (0 0 1)     (0 1 0)                      1:13      113.9  +1.81 -0.47
substrates that match: 1 of 29
```

```
S1: P1, a b c 8.983 9.220 12.587, angles 109.8 92.6 91.4, from DFT
substrate  face        film plane  cells, film:substrate  area (Å²)  film's strains (%)
Cu         (1 1 1)     (0 0 1)                      1:15       82.4  +1.21 -1.72
TiO2       (0 0 1)     (0 0 1)                       1:4       84.0  +2.57 -1.07
MgF2       (0 0 1)     (0 0 1)                       1:4       84.5  +2.84 -0.81
MgO        (1 1 0)     (0 1 0)                       1:9      111.5  +1.75 -2.94
substrates that match: 4 of 29
```

Those substrates' conventional cells, in Å, as relaxed in r²SCAN+rVV10:
```
CaF2     Fm-3m     5.413 5.413 5.413
Si       Fd-3m     5.434 5.434 5.434
GaP      F-43m     5.439 5.439 5.439
Au       Fm-3m     4.103 4.103 4.103
Al2O3    R-3c      4.750 4.750 12.962
ZnO      P6_3mc    3.231 3.231 5.201
Cu       Fm-3m     3.561 3.561 3.561
MgO      Fm-3m     4.187 4.187 4.187
Pt       Fm-3m     3.929 3.929 3.929
TiO2     P4_2/mnm  4.583 4.583 2.951
MgF2     P4_2/mnm  4.595 4.595 3.030
```
